# Inelastic neutron scattering: K2NaCa6Ta6Tl2CuO24, polymorph F2

The nominal charges in K2NaCa6Ta6Tl2CuO24 are K +1, Na +1, Ca +2, Ta +5, Tl +1, Cu +1 and O -2.

The phonons here are calculated in the learned interatomic potential that was used for the structure search.

A neutron that creates a phonon loses that phonon's energy, so the scattering at each momentum transfer Q maps the spectrum. For one mode of angular frequency ω and eigenvector e, the strength is |Σ b·exp(−Q·U·Q/2)·(Q·e)/√m|²·(n + 1)·ħ/(2ω). Σ runs over the primitive cell's N atoms, b is the natural element's coherent scattering length in pymatgen's table, U the atom's mean square displacement, m its mass and n the mode's occupation. The dynamical matrix is taken at Q with the atoms' positions in its phases, so e already holds the phase factor through which the atoms interfere. S(Q, E) is the sum of the strengths in an energy bin, averaged over the directions of Q, and divided by N and by the bin's width. Modes under 0.1 THz are left out.

Polymorph F2's values are those of ordering F2-1 (Cm, 42 atoms) alone. It stands for 100% of the weight at 300 K, which is its own and that of any other orderings that weren't calculated and are assigned to it. It is periodic, so disorder among the sites isn't included.

## Polymorph F2

The phonons are the learned potential's, from a supercell of 2562 atoms. In each of 40 shells of Q, 0.25 1/Å thick, 100 vectors were drawn at random. The table gives S(Q, E) in thousandths of fm² per meV and atom, averaged over ranges of Q in 1/Å. Empty rows are skipped. Below the optical modes the scattering comes from few of the vectors, and is the least sure. Warming fills the low modes, but its thermal factor also weakens every one-phonon line, so the warm spectrum can lie under the cold one at high energies.

| Energy (meV) | 20 K, Q 0 to 2 | 20 K, Q 2 to 4 | 20 K, Q 4 to 6 | 20 K, Q 6 to 8 | 20 K, Q 8 to 10 | 300 K, Q 2 to 10 |
| --- | --- | --- | --- | --- | --- | --- |
| 0.0 to 2.6 | 0.4 | 8.2 | 14.2 | 37.4 | 40.4 | 182.1 |
| 2.6 to 5.2 | 2.7 | 27.5 | 63.4 | 120.5 | 185.9 | 303.5 |
| 5.2 to 7.8 | 2.6 | 24.2 | 59.6 | 111.0 | 163.8 | 216.1 |
| 7.8 to 10.4 | 1.9 | 17.0 | 42.3 | 79.3 | 120.2 | 139.1 |
| 10.4 to 13.0 | 2.3 | 19.5 | 49.0 | 93.1 | 142.9 | 129.1 |
| 13.0 to 15.7 | 1.4 | 13.4 | 32.4 | 62.7 | 92.8 | 74.3 |
| 15.7 to 18.3 | 1.2 | 11.4 | 29.9 | 57.2 | 78.6 | 58.6 |
| 18.3 to 20.9 | 1.2 | 11.1 | 28.6 | 53.2 | 75.6 | 53.1 |
| 20.9 to 23.5 | 1.0 | 11.6 | 29.3 | 49.0 | 75.3 | 47.6 |
| 23.5 to 26.1 | 2.0 | 19.8 | 47.3 | 84.4 | 129.2 | 73.9 |
| 26.1 to 28.7 | 1.2 | 12.4 | 30.6 | 53.3 | 81.3 | 44.5 |
| 28.7 to 31.3 | 1.4 | 11.9 | 29.4 | 51.4 | 80.2 | 43.3 |
| 31.3 to 33.9 | 0.8 | 7.5 | 18.3 | 31.5 | 49.2 | 26.5 |
| 33.9 to 36.5 | 0.7 | 6.4 | 16.9 | 29.1 | 42.9 | 23.0 |
| 36.5 to 39.1 | 1.4 | 11.8 | 32.0 | 58.1 | 87.7 | 44.2 |
| 39.1 to 41.7 | 1.1 | 11.3 | 28.1 | 56.1 | 74.0 | 39.4 |
| 41.7 to 44.4 | 1.2 | 9.0 | 25.1 | 43.4 | 58.0 | 30.9 |
| 44.4 to 47.0 | 1.4 | 11.1 | 29.0 | 52.5 | 73.9 | 37.1 |
| 47.0 to 49.6 | 1.0 | 7.4 | 20.0 | 35.8 | 52.0 | 24.8 |
| 49.6 to 52.2 | 1.2 | 8.3 | 19.6 | 37.1 | 51.2 | 24.6 |
| 52.2 to 54.8 | 0.7 | 4.0 | 10.7 | 19.0 | 27.7 | 12.9 |
| 54.8 to 57.4 | 1.1 | 5.5 | 14.4 | 25.6 | 39.3 | 17.6 |
| 57.4 to 60.0 | 1.8 | 7.5 | 20.3 | 37.9 | 56.0 | 24.8 |
| 60.0 to 62.6 | 1.4 | 6.3 | 16.4 | 29.9 | 45.8 | 19.9 |
| 62.6 to 65.2 | 0.6 | 3.8 | 9.8 | 17.1 | 25.4 | 11.2 |
| 65.2 to 67.8 | 0.0 | 0.2 | 0.9 | 0.8 | 1.2 | 0.7 |
| 67.8 to 70.4 | 0.1 | 0.9 | 2.1 | 4.2 | 5.4 | 2.6 |
| 70.4 to 73.0 | 0.2 | 1.8 | 4.5 | 8.0 | 11.5 | 5.3 |
| 73.0 to 75.7 | 0.4 | 3.3 | 8.2 | 14.7 | 22.7 | 9.8 |
| 75.7 to 78.3 | 0.5 | 3.6 | 9.6 | 17.2 | 27.2 | 11.5 |
| 78.3 to 80.9 | 0.9 | 4.3 | 12.3 | 23.0 | 35.0 | 15.0 |
| 80.9 to 83.5 | 0.7 | 4.2 | 11.7 | 20.0 | 32.5 | 13.5 |
| 83.5 to 86.1 | 0.4 | 2.9 | 7.2 | 12.8 | 20.7 | 8.5 |
| 86.1 to 88.7 | 0.4 | 2.7 | 7.5 | 12.2 | 18.9 | 8.0 |
| 88.7 to 91.3 | 0.2 | 1.1 | 3.0 | 5.5 | 7.8 | 3.3 |
| 91.3 to 93.9 | 0.0 | 0.0 | 0.3 | 0.3 | 0.7 | 0.2 |
| 93.9 to 96.5 | 0.0 | 0.0 | 0.0 | 0.0 | 0.0 | 0.0 |
| 96.5 to 99.1 | 1.3 | 4.9 | 12.4 | 21.9 | 33.7 | 13.7 |
| 99.1 to 101.7 | 0.4 | 1.8 | 4.3 | 8.5 | 12.8 | 5.1 |
| 101.7 to 104.4 | 0.1 | 0.5 | 1.5 | 2.1 | 3.7 | 1.4 |

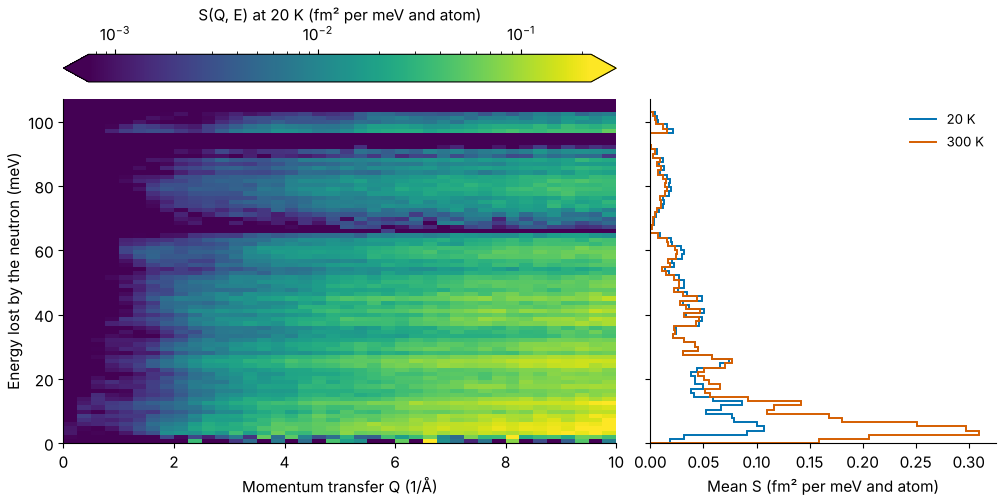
The coherent one-phonon scattering by a powder of F2 at 20 K (left, on a logarithmic scale), and its mean over Q from 2 to 10 1/Å at two temperatures (right). The speckle comes from sampling 100 vectors in each shell of Q.

These are the peaks of the mean spectrum at 20 K. A peak is a bin, 1.30 meV wide, that stands over three combined standard errors above the dip between it and any higher one. The search starts after the first bin that lies wholly above 0.1 THz, and at most the ten highest are listed.

| Energy (meV) | THz | S (fm² per meV and atom) | Standard error of S over ten batches of directions |
| --- | --- | --- | --- |
| 4.6 | 1.10 | 0.1072 | ±0.0016 |
| 12.4 | 3.00 | 0.0861 | ±0.0022 |
| 17.6 | 4.26 | 0.0500 | ±0.0011 |
| 25.4 | 6.15 | 0.0743 | ±0.0014 |
| 29.4 | 7.10 | 0.0446 | ±0.0008 |
| 38.5 | 9.30 | 0.0491 | ±0.0008 |
| 41.1 | 9.94 | 0.0508 | ±0.0013 |
| 45.0 | 10.88 | 0.0488 | ±0.0016 |
| 48.9 | 11.83 | 0.0316 | ±0.0005 |
| 59.4 | 14.35 | 0.0315 | ±0.0006 |

## Limits

As a test, six supercells were drawn from the harmonic phonons' own distribution of displacements, with zero-point motion. This is the rms force that the harmonic constants miss in them, as a share of the whole, at the first of 100, 300 and 600 K where it passes 40%. The test's supercell is smaller than the phonons', and has harmonic constants of its own. A large share need not shift an element's mean frequency much.

| T (K) | All atoms of F2 | O | Na | K | Ca | Cu | Ta | Tl |
| --- | --- | --- | --- | --- | --- | --- | --- | --- |
| 300 | 22% | 21% | 34% | 49% | 25% | 34% | 21% | 34% |

The bars cover the sampling alone. Incoherent scattering, absorption, scattering by several phonons and the modes' widths are left out, as is which Q and E an instrument can reach. With the force constants interpolated between the supercell's own wave vectors, F2 has imaginary modes down to 0.49i THz, which are left out of any sum that meets them. At q = (0, −2/5, 0) in the conventional cell's reciprocal axes, interpolation gives 0.49i THz, and a supercell that holds that wave vector gives 0.27 THz. So that mode is an artefact of the interpolation. False softness tends to overstate the atoms' thermal motion, and makes other values that hang on the lowest modes less sure. For K in F2 49% of the rms force isn't harmonic at 300 K, so that element's motion is rough from there. No separate long-range electric term is added to the phonons, so the splitting of longitudinal from transverse optical modes is missing at Γ and rough near it.
